# The vibrations of Na4Tl2Zn12Ag3Hg3Au36

The nominal charges in Na4Tl2Zn12Ag3Hg3Au36 are Na +1, Tl +1, Zn +2, Ag +1, Hg +1 and Au -1. These are the harmonic vibrations of its low states, in a learned interatomic potential.

## S1, at 0.0 meV/atom

Harmonic phonons, in a supercell of 60 atoms: the mean frequency is 3.15 THz and the highest 7.47 THz.
At the few wave vectors tested for instability, no mode lies below 0.3i THz.
The zero-point energy is 19.5 meV/atom. The vibrational free energy is -62.9 meV/atom at 300 K and -447.0 at 900 K, with entropies of 5.51 and 8.77 k per atom.

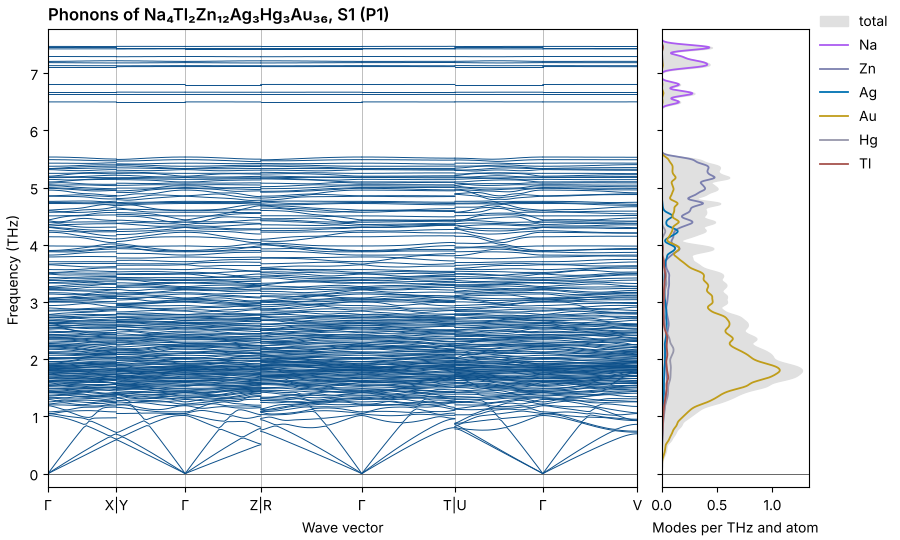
The phonon dispersion of S1, the lowest state, and its density of states by element, from finite displacements in a supercell of 480 atoms in the learned potential, with no splitting of longitudinal and transverse optical modes at Γ. No branch is imaginary. The top tenth of the frequency range, which ends near 7.5 THz, is 95% Na by kinetic energy, and the lowest 15% of the modes are 78% Au.

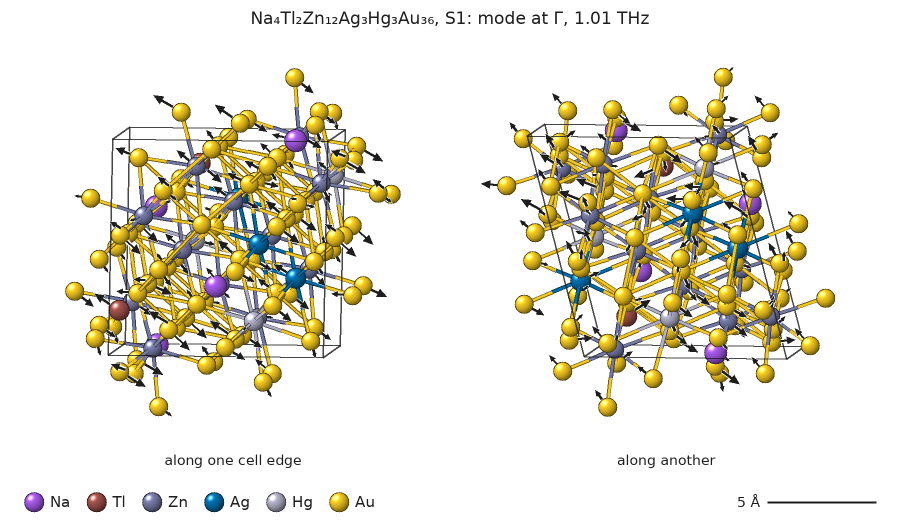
The lowest optical mode at Γ, in S1: 1.01 THz (34 cm⁻¹). By kinetic energy it is 74% Au and 14% Tl. The arrows give the atoms' displacements, much enlarged and seen along two edges of the cell. Those under 15% of the largest are left out.

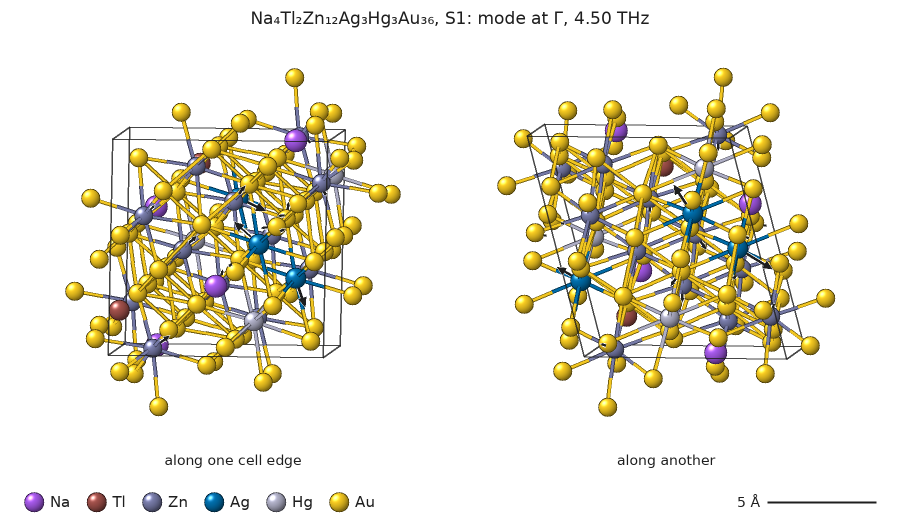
The mode at Γ in which Ag carries most of the motion, in S1: 4.50 THz (150 cm⁻¹). By kinetic energy it is 63% Ag, 22% Au and 13% Zn. The arrows give the atoms' displacements, much enlarged and seen along two edges of the cell. Those under 15% of the largest are left out.

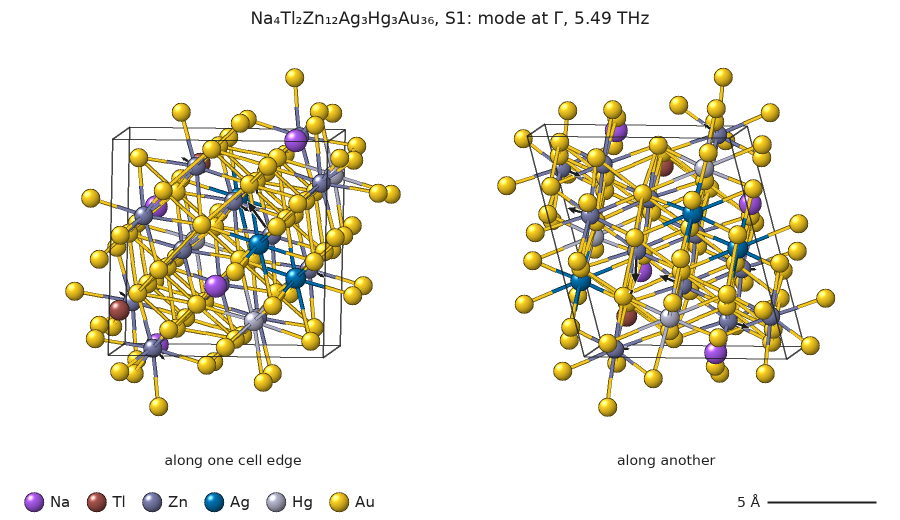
The mode at Γ in which Zn carries most of the motion, in S1: 5.49 THz (183 cm⁻¹). By kinetic energy it is 83% Zn and 17% Au. The arrows give the atoms' displacements, much enlarged and seen along two edges of the cell. Those under 15% of the largest are left out.

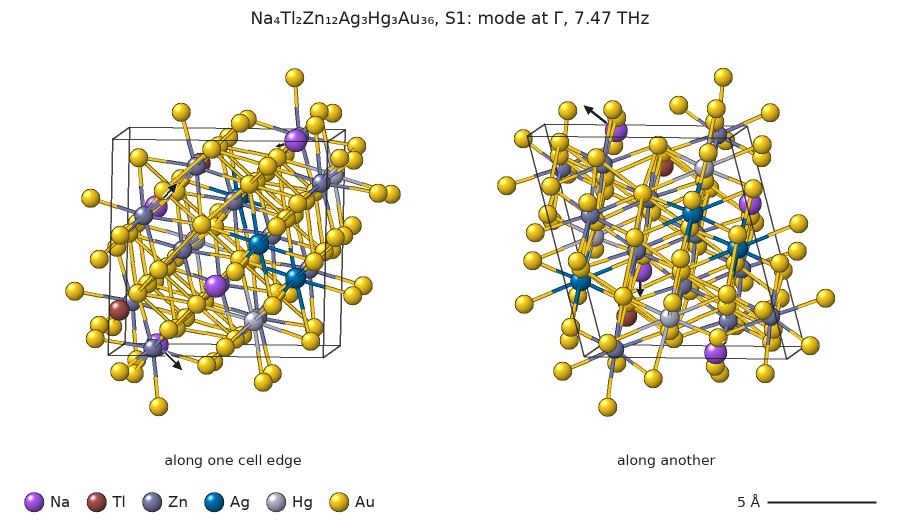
The highest mode at Γ, in S1: 7.47 THz (249 cm⁻¹). By kinetic energy it is 95% Na. The arrows give the atoms' displacements, much enlarged and seen along two edges of the cell. Those under 15% of the largest are left out.
